# Growing a film: the amorphous limit and substrates: LiErAlPbBr9, polymorph F1

The nominal charges in LiErAlPbBr9 are Li +1, Er +3, Al +3, Pb +2 and Br -1.

Five copies of S1, of 104 atoms each, were melted in the learned potential at 2500 K, which is superheated and no melting point, and held there for 8 ps. Each liquid was relaxed as it stood, and also cooled from 1875 to 500 K at 43 K/ps and then relaxed.

To melt it, the crystal was expanded and heated in steps. The slowest element's mean square displacement in each step, as the median of the five, and then in each held liquid over its second half:
```
1200 K  0.81 Å²
1600 K  2.53 Å²
2000 K  3.65 Å²
2500 K  8.61 Å²
in the liquids: 10.0 10.7 6.0 11.9 12.6 Å²
```

Energies in meV/atom at 0 K. Strongest Bragg peak (S1 has 0.76; above 0.5 not counted as a glass). Share of the nominal anions bonded to another one.
```
melt  quench   E - E(S1)  V/V(S1)  Bragg peak  paired anions
   1  at once      +74.1     1.10        0.14           0.00
   2  at once      +86.0     1.15        0.19           0.00
   3  at once      +81.2     1.13        0.14           0.00
   4  at once      +88.6     1.08        0.19           0.00
   5  at once      +66.4     1.10        0.15           0.00
   1  cooled       +65.3     1.17        0.20           0.00
   2  cooled       +62.0     1.13        0.17           0.00
   3  cooled       +62.4     1.13        0.23           0.00
   4  cooled       +60.3     1.11        0.13           0.00
   5  cooled       +64.1     1.11        0.15           0.00
at once: 5 glasses, lowest +66.4, mean +79.3, standard deviation 9.1
cooled: 5 glasses, lowest +60.3, mean +62.8, standard deviation 1.9
```

The samples are small and were cooled in picoseconds, so a real amorphous film would lie lower, and the limit is an upper bound. The standard deviation is between melts, and leaves out the error of the potential. Only lattices were compared, with nothing calculated of the interface or of reactions at it. Matches in large cells often arise by chance.

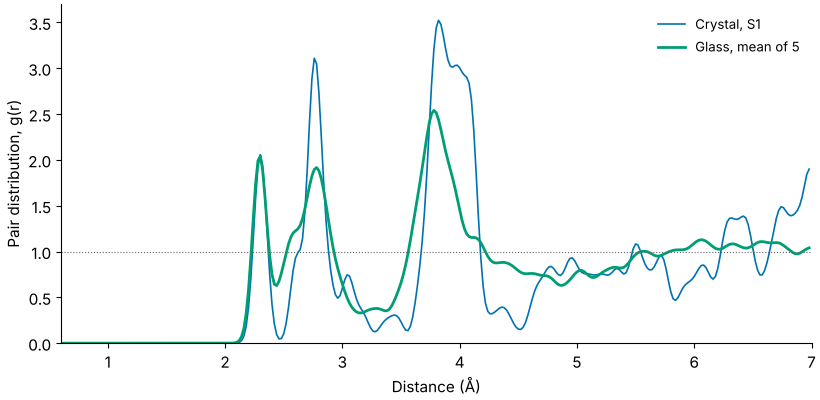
The pair distribution of all atoms in S1 and in the cooled glasses, broadened by 0.05 Å.

Each close polymorph's matches follow. Planes are indexed in the conventional cell on the first line, and a positive strain stretches the film.

```
F1: P1, a b c 7.010 7.427 15.976, angles 84.1 79.4 89.4, from DFT, at this ordering's positions with shared sites taken as one
substrate  face        film plane  cells, film:substrate  area (Å²)  film's strains (%)
Pt         (1 1 1)     (0 0 1)                      2:15      100.2  -0.79 -2.94
substrates that match: 1 of 29
```

```
F3: P1, a b c 7.855 10.013 11.023, angles 94.6 106.9 91.9, from DFT, at this ordering's positions with shared sites taken as one
substrate  face        film plane  cells, film:substrate  area (Å²)  film's strains (%)
Cu         (1 1 1)     (1 0 0)                      1:20      109.8  +1.71 -1.87
GaAs       (1 1 1)     (0 1 -1)                      1:8      110.6  +2.53 -0.78
Ge         (1 1 1)     (0 1 -1)                      1:8      110.7  +2.62 -0.70
substrates that match: 3 of 29
```

```
S12: P-1, a b c 7.867 9.911 11.037, angles 94.3 107.7 90.4, from DFT
substrate  face        film plane  cells, film:substrate  area (Å²)  film's strains (%)
Cu         (1 1 1)     (1 0 0)                      1:20      109.8  +2.66 -1.95
GaAs       (1 1 1)     (0 1 -1)                      1:8      110.6  +2.75 -1.26
Ge         (1 1 1)     (0 1 -1)                      1:8      110.7  +2.83 -1.18
substrates that match: 3 of 29
```

```
S9: P1, a b c 11.051 12.660 12.694, angles 102.8 103.7 97.5, from DFT
substrates that match: 0 of 29
```

```
S7: P1, a b c 7.881 9.879 11.096, angles 85.8 72.6 89.4, from DFT
substrate  face        film plane  cells, film:substrate  area (Å²)  film's strains (%)
Cu         (1 1 1)     (1 0 0)                      1:20      109.8  +2.87 -2.37
Au         (1 1 1)     (0 1 1)                      1:15      109.3  +2.52 -2.96
substrates that match: 2 of 29
```

```
S13: P1, a b c 7.859 9.985 11.060, angles 94.5 107.1 91.2, from DFT
substrate  face        film plane  cells, film:substrate  area (Å²)  film's strains (%)
Cu         (1 1 1)     (1 0 0)                      1:20      109.8  +1.91 -2.15
GaAs       (1 1 1)     (0 1 -1)                      1:8      110.6  +2.62 -1.27
Ge         (1 1 1)     (0 1 -1)                      1:8      110.7  +2.71 -1.19
substrates that match: 3 of 29
```

```
F2: P1, a b c 6.999 7.924 15.682, angles 96.0 92.4 106.6, from DFT, at this ordering's positions with shared sites taken as one
substrate  face        film plane  cells, film:substrate  area (Å²)  film's strains (%)
GaP        (1 1 1)     (0 0 1)                       2:8      102.5  -0.69 -2.93
SrTiO3     (0 0 1)     (0 0 1)                       2:7      106.3  +2.93 -2.84
Ge         (1 1 0)     (0 1 -1)                      1:5      113.0  +0.51 -2.97
substrates that match: 3 of 29
```

```
S19: P1, a b c 10.996 12.576 12.896, angles 103.2 96.9 103.8, from DFT
substrates that match: 0 of 29
```

```
S16: P1, a b c 7.819 10.097 10.928, angles 94.8 104.6 91.9, from DFT
substrate  face        film plane  cells, film:substrate  area (Å²)  film's strains (%)
Cu         (1 1 1)     (1 0 0)                      1:20      109.8  +1.56 -1.67
Au         (1 1 1)     (0 1 -1)                     1:15      109.3  +2.68 -2.06
substrates that match: 2 of 29
```

```
S43: P1, a b c 9.950 10.563 16.720, angles 74.5 88.9 89.9, from DFT
substrate  face        film plane  cells, film:substrate  area (Å²)  film's strains (%)
TiO2       (0 0 1)     (0 0 1)                       1:5      105.0  +2.99 -2.99
substrates that match: 1 of 29
```

Those substrates' conventional cells, in Å, as relaxed in r²SCAN+rVV10:
```
Pt       Fm-3m     3.929 3.929 3.929
Cu       Fm-3m     3.561 3.561 3.561
GaAs     F-43m     5.649 5.649 5.649
Ge       Fd-3m     5.654 5.654 5.654
Au       Fm-3m     4.103 4.103 4.103
GaP      F-43m     5.439 5.439 5.439
SrTiO3   Pm-3m     3.897 3.897 3.897
TiO2     P4_2/mnm  4.583 4.583 2.951
```
